# The search for the structures of ErAs3O9

The nominal charges in ErAs3O9 are Er +3, As +5 and O -2. A search relaxed 32278 starts, in cells of up to 52 atoms, and found 2983 distinct states, numbered from the lowest. These energies come from a learned interatomic potential, not from DFT, and are for static structures at zero pressure. They are in meV per atom above the lowest state. A structure is given by its space group, its conventional cell in Å and degrees, and one atom of each site, with its Wyckoff position and fractional coordinates. Wave vectors and meshes refer to the primitive cell that was calculated, which isn't always the one printed. An atom's neighbours are those within 1.2 times the distance of its nearest, with each distance scaled by the two atoms' covalent radii, and any within the sum of those radii.

## The course of the search

Of the states, 4 lie within 5 meV/atom of the lowest, 9 within 10, 17 within 25, 157 within 50 and 973 within 100. After the first search, 3 more lineages each began from starts of their own, and then all were merged. Before the merger the first search ended at +21.0 meV/atom, and the others at +1.1, +15.2 and +26.0. No start reached the lowest state directly: it came from changing or reordering another, so a lower state may well exist. Within 50 meV/atom of it, starts reached 157 states, 39 of them only once and 6 twice. By the Chao1 estimate about 106 more in that range were missed.

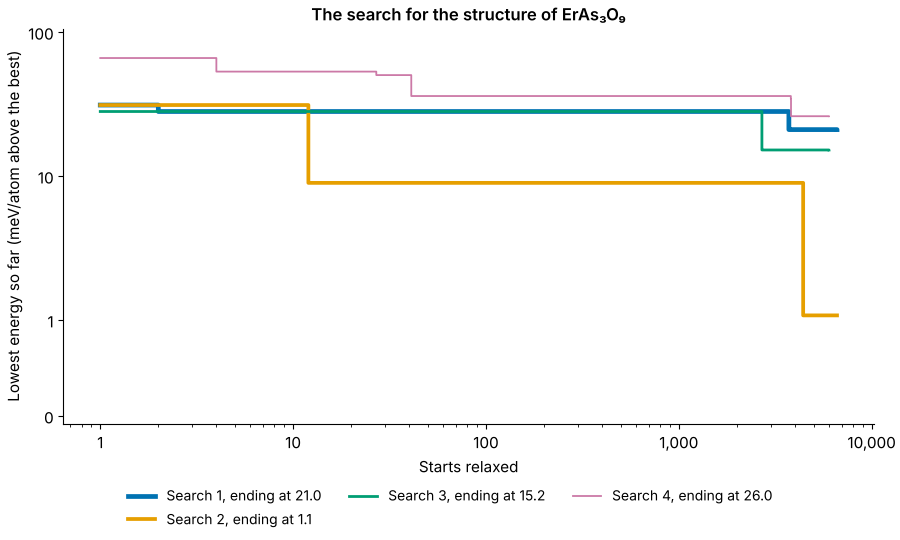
The lowest energy against the number of starts in 4 independent searches, which ended at 21.0, 1.1, 15.2 and 26.0 meV/atom above the lowest state. They were then merged, and 6,930 more starts, not shown, lowered it by 1.1 meV/atom. The energy axis is linear up to 1 meV/atom and logarithmic above.

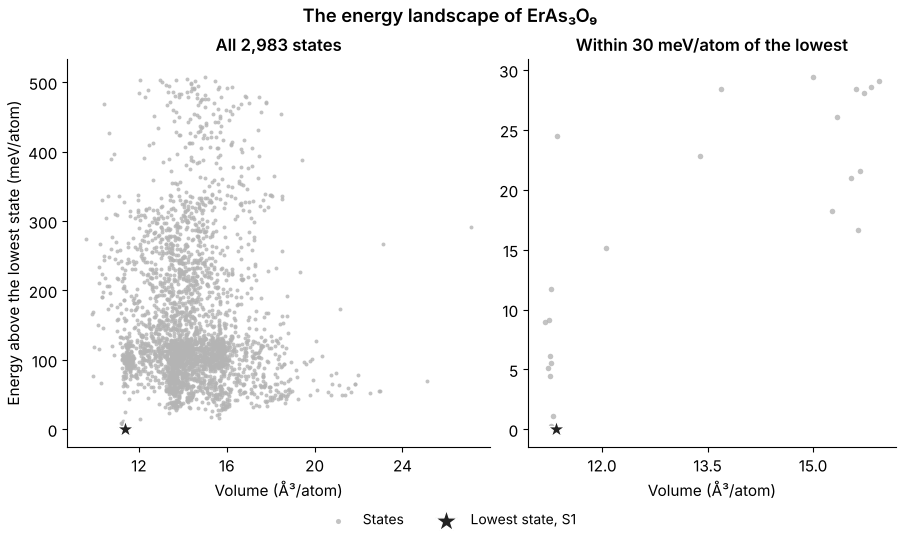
The energy and volume of the 2,983 states that the search relaxed fully, of which 24 lie within 30 meV/atom of the lowest. The lowest, S1, has space group R-3m and 11.35 Å³/atom. Only the lower starts were followed to the end, so high states are under-counted.

## The low-lying structures

S1, with 26 atoms in the cell that was calculated:
R-3m; a 8.315, b 8.315, c 14.782, α 90.0, β 90.0, γ 120.0
Er 6c 0.333 0.667 0.998
As 18g 0.333 0.335 0.167
O 18h 0.128 0.257 0.100
O 18h 0.210 0.420 0.902
O 18h 0.210 0.420 0.239
Er has 6 O at 2.27–2.28 Å; As has 6 O at 1.78–1.85 Å.
Volume 11.35 Å³/atom. Energy 0.0 meV/atom.
By those neighbours, no two Er share an anion; the As polyhedra share edges with one another and form sheets. All the bonds between cations and anions together form a three-dimensional network.

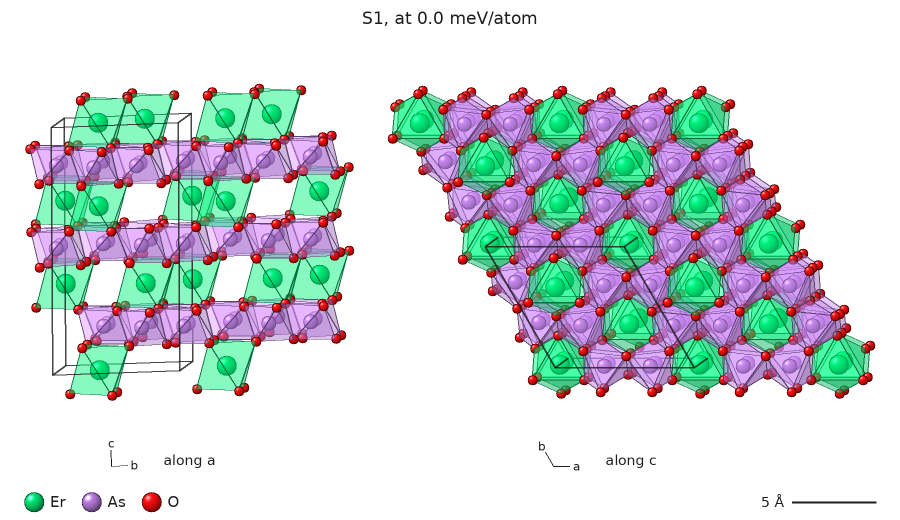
S1, at 0.0 meV/atom, seen along a (left) and along c (right), with its conventional cell outlined. Polyhedra are drawn round Er and As.

S2, with 26 atoms in the cell that was calculated:
P-3m1; a 8.313, b 8.313, c 4.898, α 90.0, β 90.0, γ 120.0
Er 2d 0.667 0.333 0.006
As 6h 0.672 0.672 0.500
O 6i 0.541 0.459 0.293
O 6i 0.128 0.872 0.707
O 6i 0.788 0.212 0.711
Er has 6 O at 2.27–2.29 Å; As has 6 O at 1.78–1.85 Å.
Volume 11.27 Å³/atom. Energy +0.3 meV/atom.
By those neighbours, no two Er share an anion; the As polyhedra share edges with one another and form sheets. All the bonds between cations and anions together form a three-dimensional network.

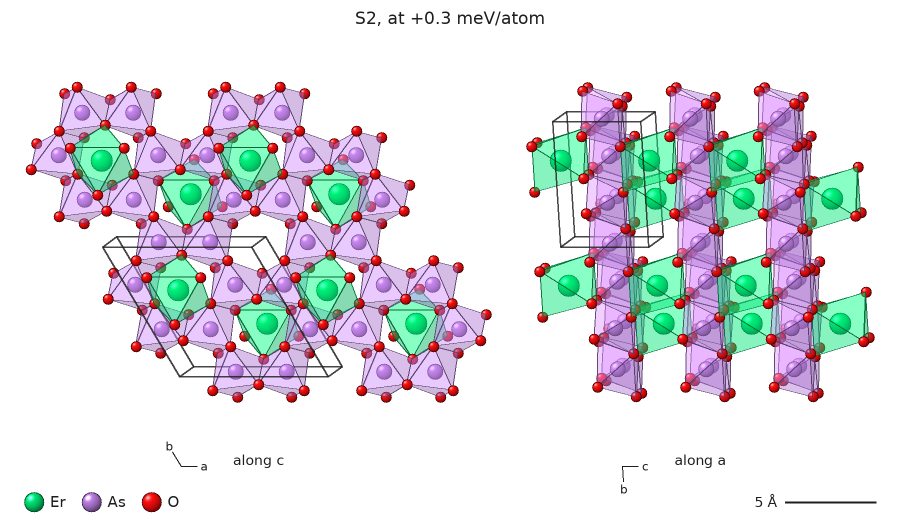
S2, at +0.3 meV/atom, seen along c (left) and along a (right), with its conventional cell outlined. Polyhedra are drawn round Er and As.

S3, with 52 atoms in the cell that was calculated:
R-3m; a 8.314, b 8.314, c 29.472, α 90.0, β 90.0, γ 120.0
Er 6c 0.000 0.000 0.750
Er 6c 0.000 0.000 0.917
As 18f 0.668 0.000 0.000
As 18g 0.667 0.005 0.833
O 18h 0.456 0.913 0.966
O 18h 0.538 0.077 0.700
O 18h 0.124 0.247 0.964
O 18h 0.878 0.122 0.868
O 18h 0.795 0.205 0.799
O 18h 0.208 0.417 0.868
Er has 6 O at 2.26–2.30 Å; As has 6 O at 1.78–1.85 Å.
Volume 11.31 Å³/atom. Energy +1.1 meV/atom.
By those neighbours, no two Er share an anion; the As polyhedra share edges with one another and form sheets. All the bonds between cations and anions together form a three-dimensional network.

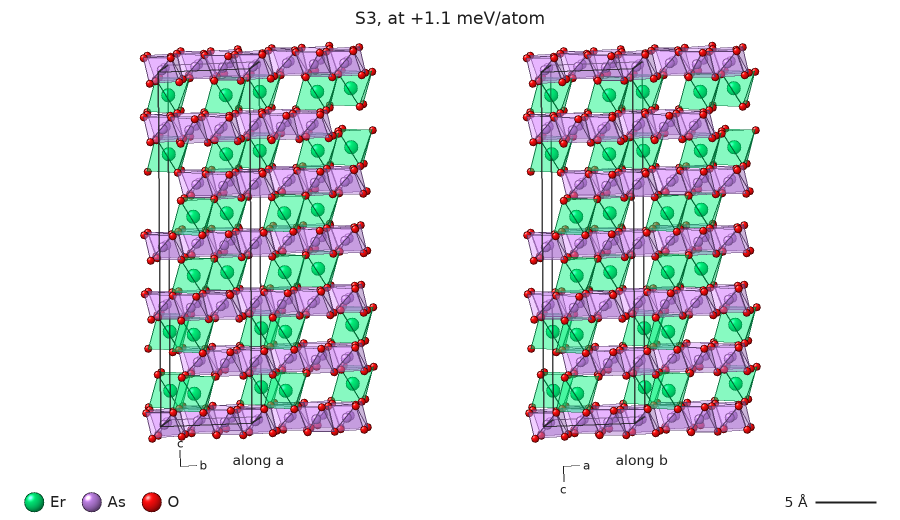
S3, at +1.1 meV/atom, seen along a (left) and along b (right), with its conventional cell outlined. Polyhedra are drawn round Er and As.

S4, with 52 atoms in the cell that was calculated:
P-3m1; a 8.310, b 8.310, c 9.796, α 90.0, β 90.0, γ 120.0
Er 2c 0.000 0.000 0.246
Er 2d 0.667 0.333 0.749
As 6g 0.660 0.000 0.000
As 6h 0.000 0.668 0.500
O 6i 0.791 0.209 0.894
O 6i 0.541 0.459 0.106
O 6i 0.876 0.124 0.100
O 6i 0.913 0.457 0.603
O 6i 0.123 0.877 0.390
O 6i 0.205 0.795 0.600
Er has 6 O at 2.27–2.29 Å; As has 6 O at 1.78–1.85 Å; As–As contacts of 2.66 Å.
Volume 11.27 Å³/atom. Energy +4.5 meV/atom.
By those neighbours, no two Er share an anion; the As polyhedra share edges with one another and form sheets. All the bonds between cations and anions together form a three-dimensional network.

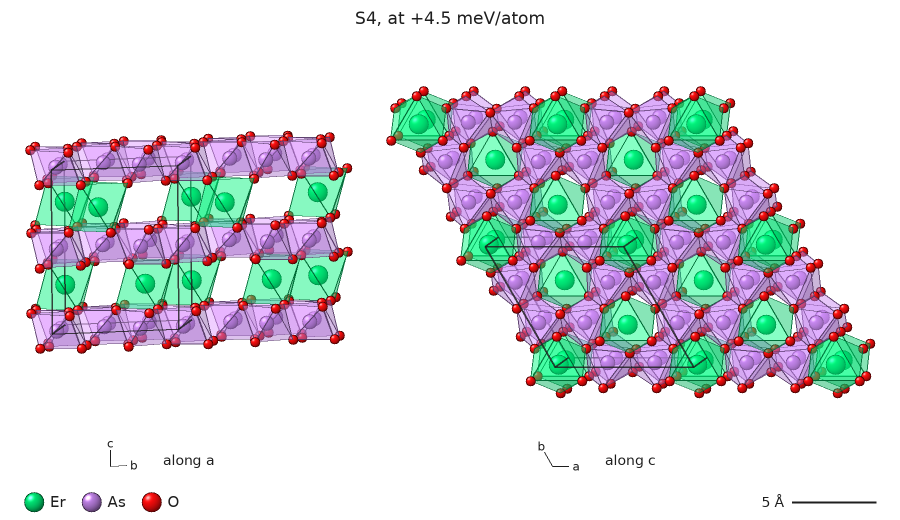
S4, at +4.5 meV/atom, seen along a (left) and along c (right), with its conventional cell outlined. Polyhedra are drawn round Er and As.

S5, with 52 atoms in the cell that was calculated:
R-3m; a 8.309, b 8.309, c 29.304, α 90.0, β 90.0, γ 120.0
Er 6c 0.333 0.667 0.917
Er 6c 0.333 0.667 0.750
As 18g 0.995 0.333 0.833
As 18f 0.000 0.339 0.000
O 18h 0.923 0.461 0.799
O 18h 0.090 0.545 0.869
O 18h 0.456 0.913 0.700
O 18h 0.208 0.416 0.965
O 18h 0.919 0.459 0.965
O 18h 0.125 0.250 0.868
Er has 6 O at 2.25–2.30 Å; As has 6 O at 1.78–1.85 Å.
Volume 11.23 Å³/atom. Energy +5.1 meV/atom.
By those neighbours, no two Er share an anion; the As polyhedra share edges with one another and form sheets. All the bonds between cations and anions together form a three-dimensional network.

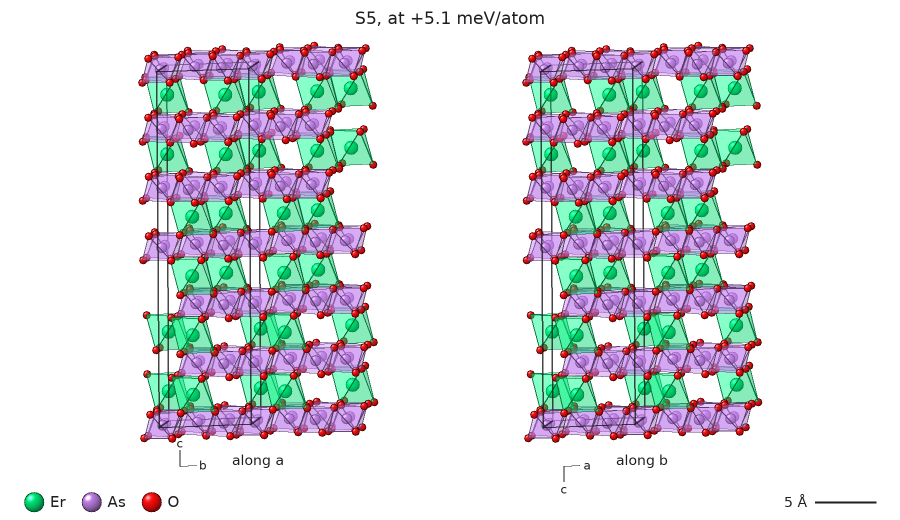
S5, at +5.1 meV/atom, seen along a (left) and along b (right), with its conventional cell outlined. Polyhedra are drawn round Er and As.

S6, with 52 atoms in the cell that was calculated:
P-3m1; a 8.316, b 8.316, c 9.784, α 90.0, β 90.0, γ 120.0
Er 1a 0.000 0.000 0.000
Er 2d 0.667 0.333 0.004
Er 1b 0.000 0.000 0.500
As 12j 0.335 0.337 0.254
O 6i 0.457 0.543 0.140
O 6i 0.206 0.794 0.352
O 6i 0.543 0.457 0.348
O 6i 0.124 0.876 0.143
O 6i 0.587 0.793 0.855
O 6i 0.756 0.878 0.648
Er has 6 O at 2.27–2.28 Å; As has 6 O at 1.76–1.87 Å.
Volume 11.27 Å³/atom. Energy +5.5 meV/atom.
By those neighbours, no two Er share an anion; the As polyhedra share edges with one another and form sheets. All the bonds between cations and anions together form a three-dimensional network.

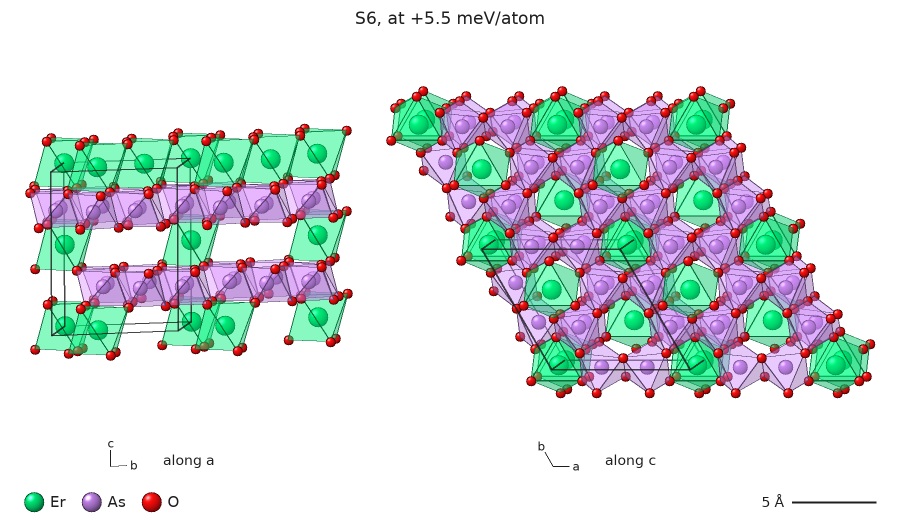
S6, at +5.5 meV/atom, seen along a (left) and along c (right), with its conventional cell outlined. Polyhedra are drawn round Er and As.

S7, with 52 atoms in the cell that was calculated:
R-3m; a 8.316, b 8.316, c 29.347, α 90.0, β 90.0, γ 120.0
Er 6c 0.333 0.667 0.001
Er 3a 0.000 0.000 0.000
Er 3b 0.333 0.667 0.167
As 36i 0.998 0.669 0.249
O 18h 0.791 0.581 0.217
O 18h 0.541 0.081 0.285
O 18h 0.876 0.752 0.287
O 18h 0.455 0.911 0.216
O 18h 0.540 0.080 0.118
O 18h 0.458 0.916 0.048
Er has 6 O at 2.26–2.30 Å; As has 6 O at 1.76–1.87 Å.
Volume 11.27 Å³/atom. Energy +6.1 meV/atom.
By those neighbours, no two Er share an anion; the As polyhedra share edges with one another and form sheets. All the bonds between cations and anions together form a three-dimensional network.

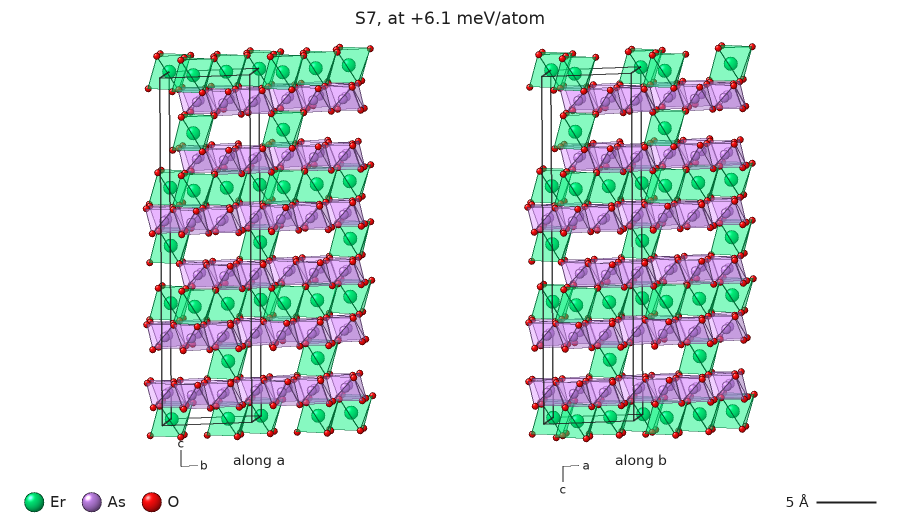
S7, at +6.1 meV/atom, seen along a (left) and along b (right), with its conventional cell outlined. Polyhedra are drawn round Er and As.

S8, with 26 atoms in the cell that was calculated:
R-3m; a 8.305, b 8.305, c 14.607, α 90.0, β 90.0, γ 120.0
Er 6c 0.333 0.667 0.331
As 18g 0.673 0.667 0.167
O 18h 0.580 0.790 0.100
O 18h 0.750 0.875 0.238
O 18h 0.126 0.252 0.904
Er has 6 O at 2.28–2.29 Å; As has 6 O at 1.79–1.84 Å; As–As contacts of 2.66 Å.
Volume 11.19 Å³/atom. Energy +9.0 meV/atom.
By those neighbours, no two Er share an anion; the As polyhedra share edges with one another and form sheets. All the bonds between cations and anions together form a three-dimensional network.

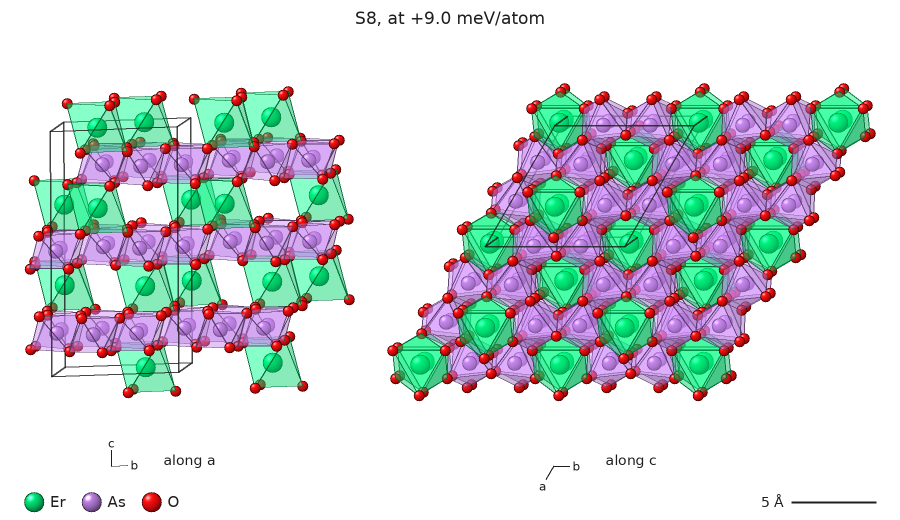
S8, at +9.0 meV/atom, seen along a (left) and along c (right), with its conventional cell outlined. Polyhedra are drawn round Er and As.

S9, with 52 atoms in the cell that was calculated:
P2/m; a 6.839, b 8.308, c 10.795, α 90.0, β 107.5, γ 90.0
Er 1b 0.000 0.500 0.000
Er 2n 0.335 0.500 0.672
Er 1g 0.500 0.000 0.500
As 4o 0.835 0.670 0.667
As 2j 0.500 0.672 0.000
As 4o 0.330 0.159 0.161
As 2k 0.000 0.832 0.500
O 2n 0.013 0.500 0.692
O 4o 0.865 0.683 0.838
O 4o 0.792 0.317 0.490
O 2n 0.320 0.500 0.970
O 2m 0.851 0.000 0.859
O 2n 0.652 0.500 0.640
O 4o 0.035 0.807 0.669
O 4o 0.368 0.188 0.342
O 4o 0.295 0.194 0.993
O 4o 0.531 0.684 0.176
O 2m 0.181 0.000 0.523
O 2m 0.485 0.000 0.802
Er has 6 O at 2.23–2.30 Å; As has 6 O at 1.77–1.91 Å; As–As contacts of 2.64 Å.
Volume 11.25 Å³/atom. Energy +9.1 meV/atom.
By those neighbours, no two Er share an anion; the As polyhedra share edges with one another and form sheets. All the bonds between cations and anions together form a three-dimensional network.

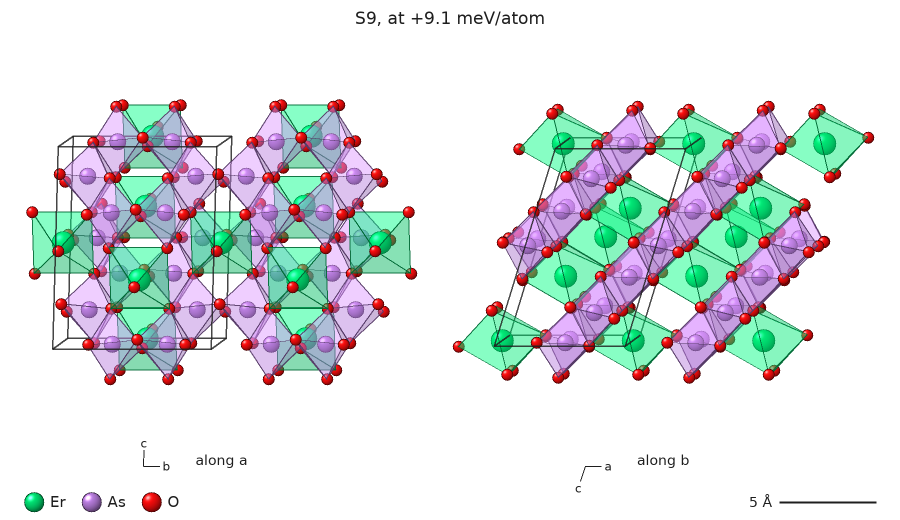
S9, at +9.1 meV/atom, seen along a (left) and along b (right), with its conventional cell outlined. Polyhedra are drawn round Er and As.

S10, with 52 atoms in the cell that was calculated:
P21/m; a 6.890, b 8.331, c 10.713, α 90.0, β 107.7, γ 90.0
Er 2e 0.913 0.750 0.090
Er 2e 0.248 0.750 0.740
As 4f 0.745 0.581 0.744
As 4f 0.414 0.581 0.086
As 4f 0.907 0.088 0.580
O 2e 0.571 0.750 0.727
O 4f 0.380 0.564 0.910
O 4f 0.719 0.939 0.577
O 2e 0.591 0.750 0.105
O 4f 0.111 0.938 0.593
O 4f 0.786 0.566 0.927
O 2e 0.930 0.750 0.778
O 4f 0.948 0.063 0.763
O 2e 0.232 0.750 0.056
O 4f 0.546 0.443 0.745
O 2e 0.272 0.750 0.460
O 2e 0.911 0.750 0.380
Er has 6 O at 2.22–2.36 Å; As has 6 O at 1.75–1.91 Å.
Volume 11.27 Å³/atom. Energy +11.7 meV/atom.
By those neighbours, no two Er share an anion; the As polyhedra share edges with one another and form sheets. All the bonds between cations and anions together form a three-dimensional network.

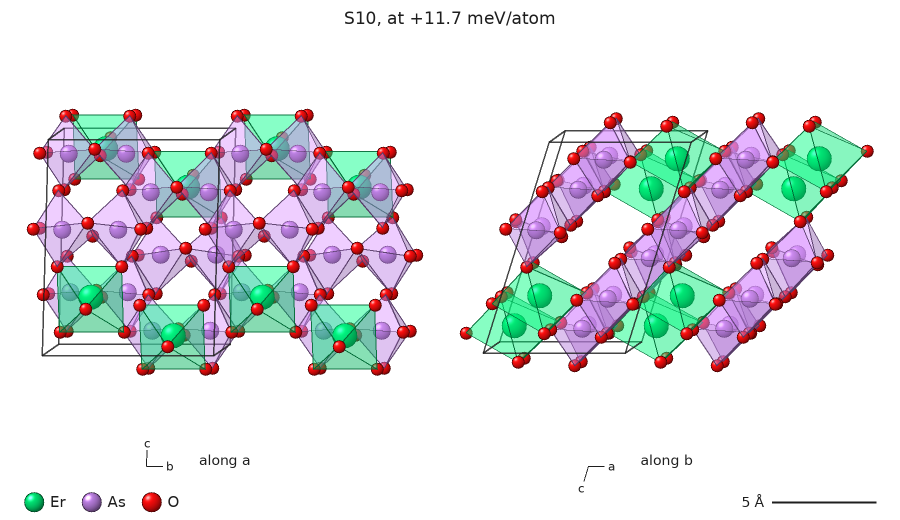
S10, at +11.7 meV/atom, seen along a (left) and along b (right), with its conventional cell outlined. Polyhedra are drawn round Er and As.

S11, with 52 atoms in the cell that was calculated:
P212121; a 6.679, b 9.589, c 9.784, α 90.0, β 90.0, γ 90.0
Er 4a 0.234 0.330 0.579
As 4a 0.001 0.487 0.866
As 4a 0.014 0.380 0.238
As 4a 0.744 0.749 0.498
O 4a 0.795 0.432 0.953
O 4a 0.214 0.435 0.955
O 4a 0.507 0.294 0.037
O 4a 0.698 0.705 0.682
O 4a 0.287 0.711 0.679
O 4a 0.469 0.455 0.696
O 4a 0.014 0.439 0.706
O 4a 0.995 0.338 0.404
O 4a 0.489 0.344 0.405
Er has 7 O at 2.19–2.58 Å (uncounted ones from 2.66); As has 4 or 6 O at 1.63–1.87 Å.
Volume 12.05 Å³/atom. Energy +15.2 meV/atom.
By those neighbours, the Er polyhedra share edges with one another and form chains; the As polyhedra share corners with one another and form chains. All the bonds between cations and anions together form a three-dimensional network.

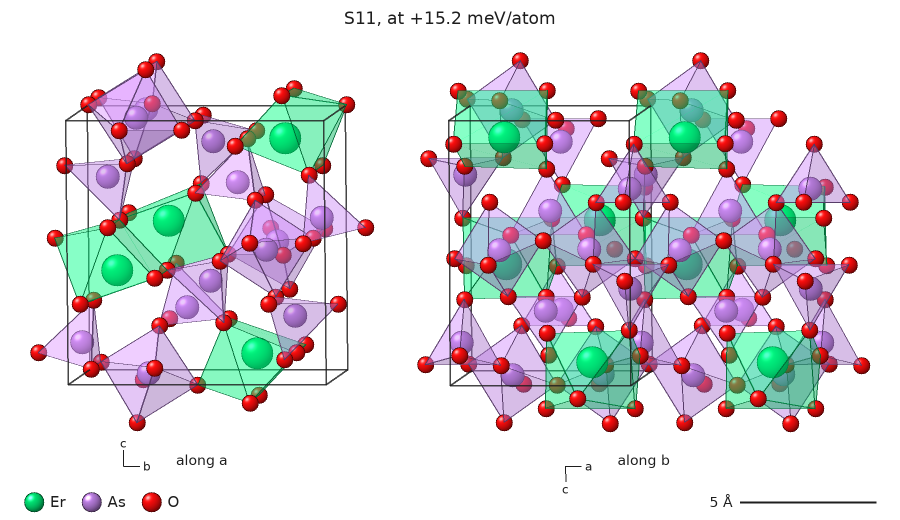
S11, at +15.2 meV/atom, seen along a (left) and along b (right), with its conventional cell outlined. Polyhedra are drawn round Er and As.

S12, with 52 atoms in the cell that was calculated:
Pna21; a 11.376, b 7.167, c 9.973, α 90.0, β 90.0, γ 90.0
Er 4a 0.024 0.670 0.501
As 4a 0.107 0.167 0.502
As 4a 0.229 0.257 0.775
As 4a 0.222 0.171 0.219
O 4a 0.319 0.135 0.867
O 4a 0.355 0.216 0.171
O 4a 0.808 0.066 0.696
O 4a 0.692 0.386 0.642
O 4a 0.723 0.301 0.392
O 4a 0.612 0.154 0.843
O 4a 0.611 0.218 0.154
O 4a 0.964 0.638 0.026
O 4a 0.035 0.979 0.461
Er has 6 O at 2.20–2.25 Å; As has 4 O at 1.62–1.75 Å.
Volume 15.64 Å³/atom. Energy +16.6 meV/atom.
By those neighbours, no two Er share an anion; the As polyhedra share corners with one another and form chains. All the bonds between cations and anions together form a three-dimensional network.

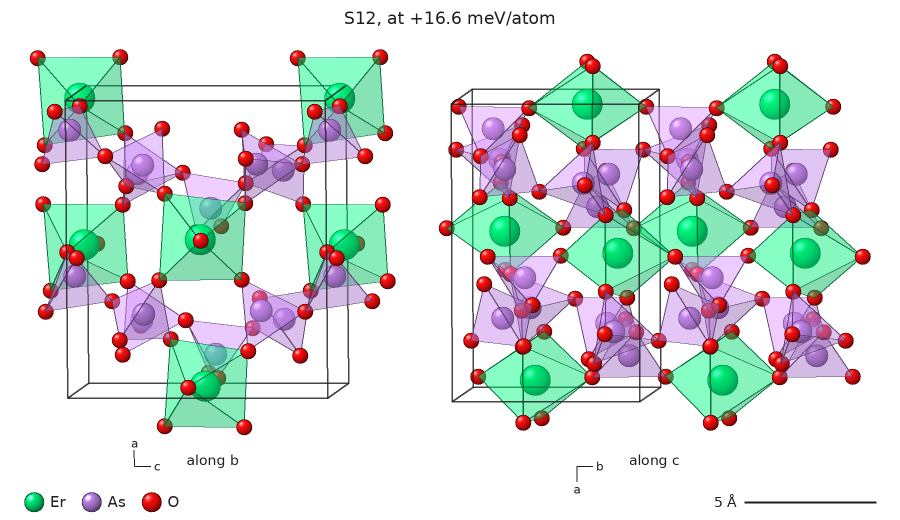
S12, at +16.6 meV/atom, seen along b (left) and along c (right), with its conventional cell outlined. Polyhedra are drawn round Er and As.

S13, with 52 atoms in the cell that was calculated:
P-1; a 7.159, b 9.992, c 11.100, α 90.8, β 90.8, γ 90.2
Er 2i 0.656 0.248 0.468
Er 2i 0.174 0.768 0.008
As 2i 0.175 0.264 0.377
As 2i 0.340 0.257 0.908
As 2i 0.171 0.966 0.299
As 2i 0.173 0.553 0.263
As 2i 0.754 0.001 0.237
As 2i 0.755 0.480 0.241
O 2i 0.219 0.889 0.173
O 2i 0.203 0.587 0.121
O 2i 0.626 0.427 0.351
O 2i 0.621 0.101 0.315
O 2i 0.065 0.052 0.669
O 2i 0.366 0.148 0.784
O 2i 0.061 0.426 0.698
O 2i 0.617 0.593 0.165
O 2i 0.190 0.136 0.270
O 2i 0.219 0.385 0.272
O 2i 0.163 0.947 0.891
O 2i 0.157 0.630 0.852
O 2i 0.282 0.931 0.424
O 2i 0.289 0.637 0.366
O 2i 0.655 0.744 0.523
O 2i 0.960 0.274 0.424
O 2i 0.874 0.750 0.045
O 2i 0.512 0.235 0.003
Er has 6 O at 2.19–2.25 Å; As has 4 O at 1.63–1.75 Å.
Volume 15.27 Å³/atom. Energy +18.2 meV/atom.
By those neighbours, no two Er share an anion; the As polyhedra share corners with one another and form chains. All the bonds between cations and anions together form a three-dimensional network.

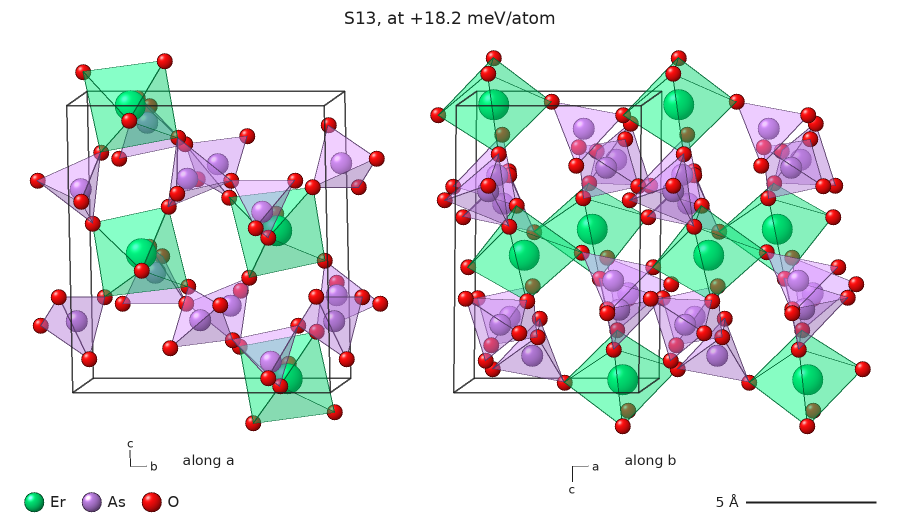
S13, at +18.2 meV/atom, seen along a (left) and along b (right), with its conventional cell outlined. Polyhedra are drawn round Er and As.

S14, with 26 atoms in the cell that was calculated:
P-3; a 9.399, b 9.399, c 5.283, α 90.0, β 90.0, γ 120.0
Er 2d 0.333 0.667 0.942
As 6g 0.862 0.241 0.542
O 6g 0.134 0.627 0.664
O 6g 0.770 0.217 0.814
O 6g 0.781 0.054 0.384
Er has 6 O at 2.20–2.26 Å; As has 4 O at 1.63–1.74 Å.
Volume 15.54 Å³/atom. Energy +21.0 meV/atom.
By those neighbours, no two Er share an anion; the As polyhedra share corners with one another and form isolated groups. All the bonds between cations and anions together form a three-dimensional network.

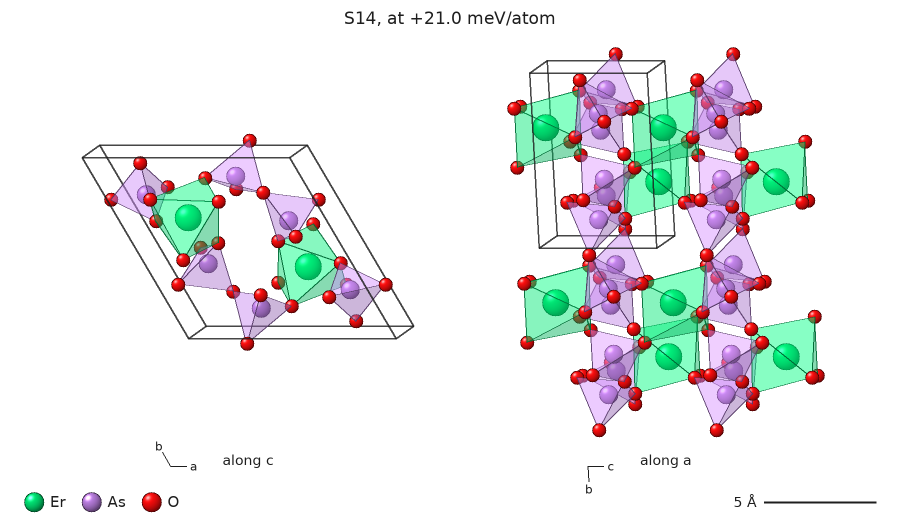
S14, at +21.0 meV/atom, seen along c (left) and along a (right), with its conventional cell outlined. Polyhedra are drawn round Er and As.

S15, with 52 atoms in the cell that was calculated:
P1; a 7.183, b 10.050, c 11.292, α 89.2, β 88.9, γ 88.6
Er 0.092 0.494 0.720
Er 0.581 0.995 0.266
Er 0.921 0.509 0.234
Er 0.433 0.005 0.781
As 0.575 0.493 0.630
As 0.931 0.008 0.865
As 0.422 0.505 0.147
As 0.097 0.997 0.349
As 0.581 0.787 0.547
As 0.586 0.206 0.518
As 0.998 0.736 0.487
As 0.004 0.265 0.486
As 0.519 0.775 0.022
As 0.432 0.225 0.025
As 0.929 0.717 0.960
As 0.009 0.277 0.993
O 0.538 0.864 0.423
O 0.551 0.170 0.380
O 0.126 0.331 0.588
O 0.128 0.639 0.570
O 0.395 0.878 0.942
O 0.469 0.187 0.886
O 0.886 0.357 0.093
O 0.692 0.701 0.933
O 0.376 0.644 0.057
O 0.458 0.395 0.031
O 0.143 0.137 0.430
O 0.120 0.880 0.463
O 0.558 0.619 0.523
O 0.545 0.374 0.523
O 0.880 0.141 0.959
O 0.960 0.887 0.975
O 0.618 0.830 0.140
O 0.552 0.147 0.126
O 0.924 0.678 0.362
O 0.921 0.359 0.379
O 0.466 0.827 0.668
O 0.471 0.128 0.622
O 0.036 0.665 0.840
O 0.076 0.356 0.873
O 0.125 0.032 0.791
O 0.787 0.484 0.679
O 0.884 0.003 0.301
O 0.232 0.471 0.221
O 0.742 0.977 0.794
O 0.402 0.496 0.725
O 0.269 0.976 0.255
O 0.614 0.526 0.219
O 0.976 0.651 0.088
O 0.199 0.202 0.063
O 0.817 0.797 0.576
O 0.820 0.182 0.554
Er has 6 O at 2.18–2.26 Å; As has 4 O at 1.62–1.75 Å.
Volume 15.67 Å³/atom. Energy +21.5 meV/atom.
By those neighbours, no two Er share an anion; the As polyhedra share corners with one another and form chains. All the bonds between cations and anions together form a three-dimensional network.

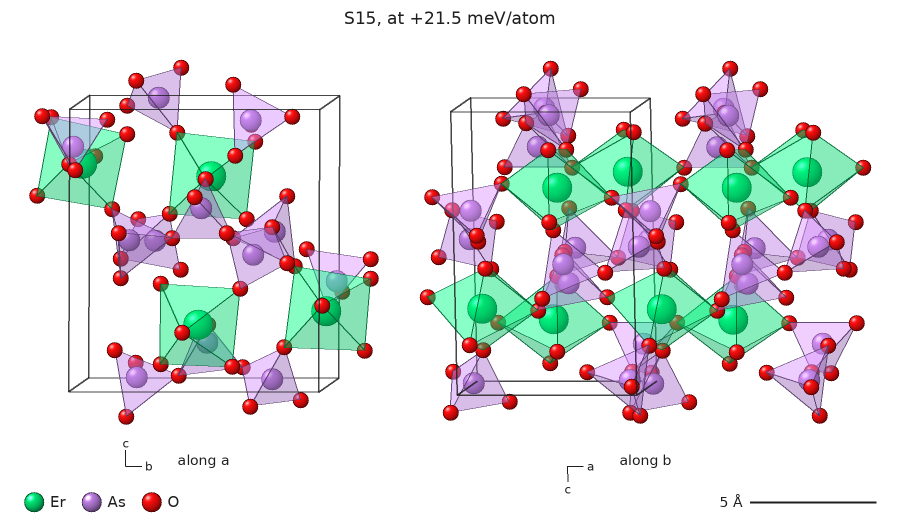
S15, at +21.5 meV/atom, seen along a (left) and along b (right), with its conventional cell outlined. Polyhedra are drawn round Er and As.

S16, with 26 atoms in the cell that was calculated:
P-1; a 7.082, b 7.420, c 8.035, α 72.4, β 72.4, γ 61.7
Er 2i 0.778 0.326 0.579
As 2i 0.737 0.753 0.248
As 2i 0.077 0.177 0.159
As 2i 0.370 0.797 0.734
O 2i 0.747 0.109 0.442
O 2i 0.159 0.775 0.909
O 2i 0.020 0.311 0.310
O 2i 0.059 0.293 0.669
O 2i 0.404 0.384 0.634
O 2i 0.802 0.705 0.036
O 2i 0.405 0.416 0.258
O 2i 0.426 0.981 0.779
O 2i 0.230 0.926 0.190
Er has 7 O at 2.20–2.40 Å; As has 4 O at 1.62–1.76 Å.
Volume 13.39 Å³/atom. Energy +22.8 meV/atom.
By those neighbours, the Er polyhedra share edges with one another and form isolated groups; the As polyhedra share corners with one another and form isolated groups. All the bonds between cations and anions together form a three-dimensional network.

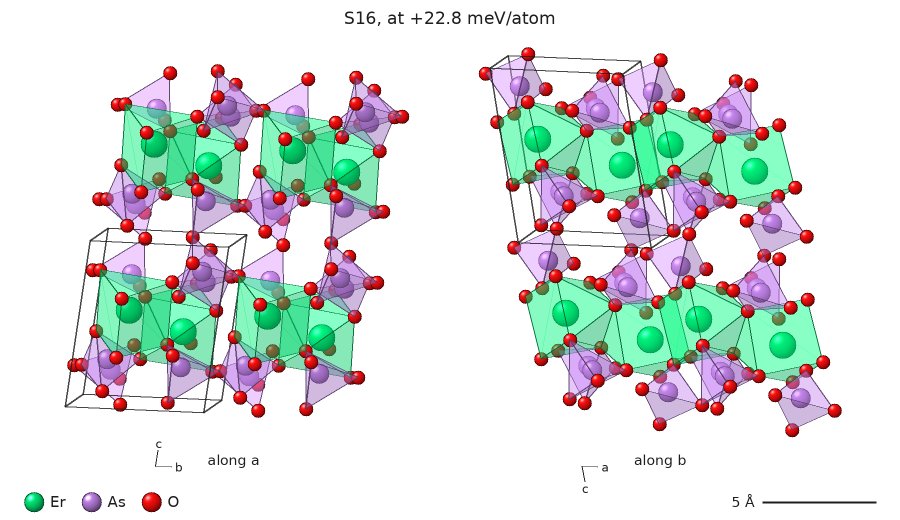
S16, at +22.8 meV/atom, seen along a (left) and along b (right), with its conventional cell outlined. Polyhedra are drawn round Er and As.

S17, with 52 atoms in the cell that was calculated:
C2/m; a 11.145, b 8.354, c 13.426, α 90.0, β 109.1, γ 90.0
Er 4i 0.010 0.500 0.266
Er 4i 0.343 0.500 0.095
As 8j 0.169 0.165 0.659
As 8j 0.669 0.667 0.171
As 4h 0.000 0.666 0.500
As 4g 0.000 0.667 0.000
O 8j 0.626 0.690 0.523
O 8j 0.291 0.312 0.186
O 4i 0.442 0.500 0.842
O 8j 0.034 0.313 0.140
O 4i 0.219 0.500 0.328
O 8j 0.547 0.813 0.647
O 4i 0.723 0.000 0.827
O 4i 0.428 0.500 0.326
O 4i 0.401 0.000 0.513
O 8j 0.800 0.805 0.694
O 8j 0.127 0.815 0.025
O 4i 0.111 0.500 0.009
Er has 6 O at 2.17–2.50 Å; As has 6 O at 1.74–1.98 Å.
Volume 11.36 Å³/atom. Energy +24.5 meV/atom.
By those neighbours, no two Er share an anion; the As polyhedra share edges with one another and form sheets. All the bonds between cations and anions together form a three-dimensional network.

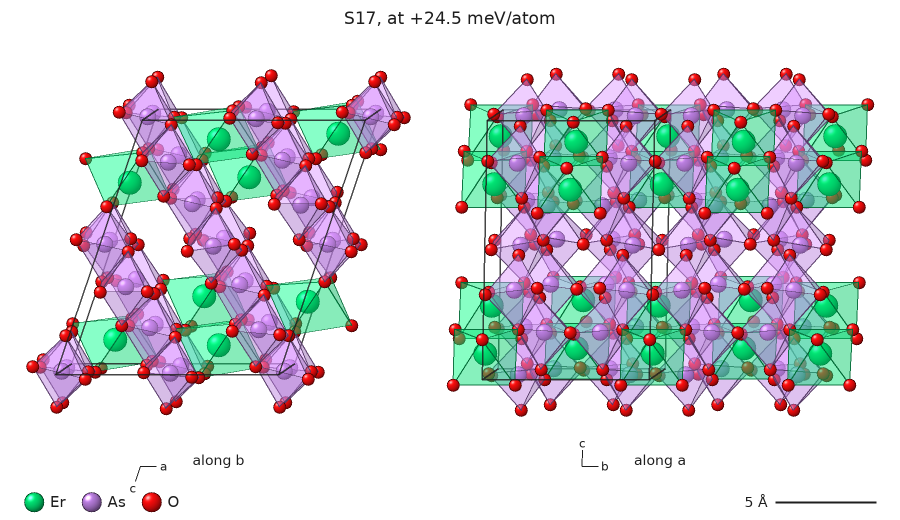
S17, at +24.5 meV/atom, seen along b (left) and along a (right), with its conventional cell outlined. Polyhedra are drawn round Er and As.

S18, with 26 atoms in the cell that was calculated:
P-1; a 6.922, b 7.690, c 7.995, α 98.6, β 97.8, γ 105.3
Er 2i 0.684 0.224 0.818
As 2i 0.926 0.699 0.828
As 2i 0.260 0.842 0.622
As 2i 0.548 0.430 0.227
O 2i 0.258 0.899 0.434
O 2i 0.643 0.392 0.054
O 2i 0.063 0.823 0.011
O 2i 0.988 0.206 0.343
O 2i 0.414 0.982 0.791
O 2i 0.311 0.264 0.199
O 2i 0.537 0.636 0.301
O 2i 0.312 0.631 0.607
O 2i 0.906 0.480 0.786
Er has 6 O at 2.22–2.27 Å; As has 4 O at 1.63–1.75 Å.
Volume 15.34 Å³/atom. Energy +26.0 meV/atom.
By those neighbours, no two Er share an anion; the As polyhedra share corners with one another and form chains. All the bonds between cations and anions together form a three-dimensional network.

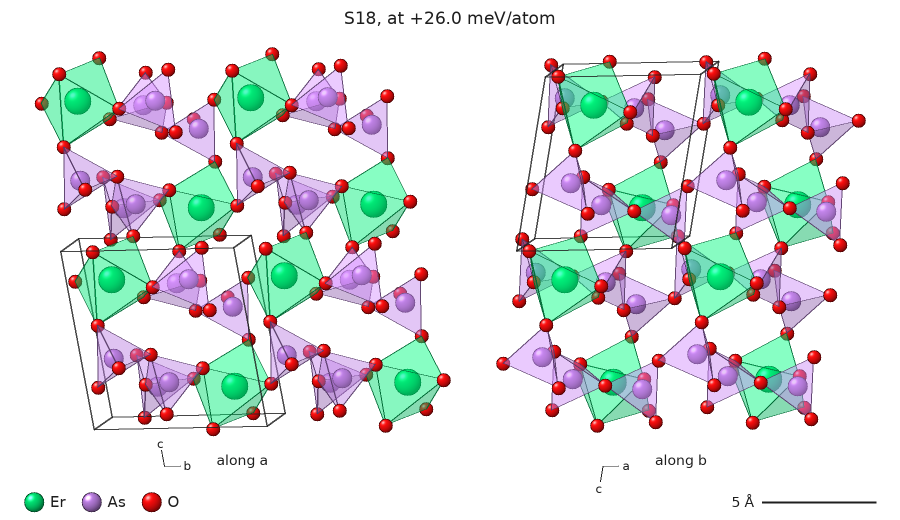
S18, at +26.0 meV/atom, seen along a (left) and along b (right), with its conventional cell outlined. Polyhedra are drawn round Er and As.

S19, with 26 atoms in the cell that was calculated:
Cc; a 14.549, b 6.914, c 10.364, α 90.0, β 128.4, γ 90.0
Er 4a 0.256 0.770 0.008
As 4a 0.110 0.581 0.177
As 4a 0.496 0.571 0.724
As 4a 0.401 0.111 0.337
O 4a 0.414 0.598 0.092
O 4a 0.627 0.517 0.889
O 4a 0.659 0.988 0.353
O 4a 0.790 0.380 0.840
O 4a 0.498 0.244 0.113
O 4a 0.203 0.681 0.158
O 4a 0.414 0.338 0.280
O 4a 0.397 0.054 0.721
O 4a 0.535 0.101 0.532
Er has 6 O at 2.22–2.25 Å; As has 4 O at 1.62–1.74 Å.
Volume 15.72 Å³/atom. Energy +28.1 meV/atom.
By those neighbours, no two Er share an anion; the As polyhedra share corners with one another and form chains. All the bonds between cations and anions together form a three-dimensional network.

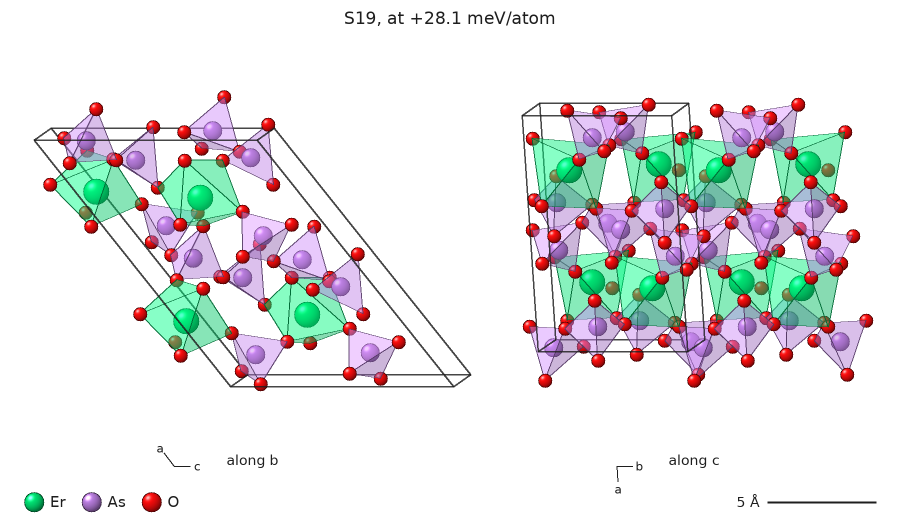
S19, at +28.1 meV/atom, seen along b (left) and along c (right), with its conventional cell outlined. Polyhedra are drawn round Er and As.

S20, with 26 atoms in the cell that was calculated:
P1; a 6.812, b 7.341, c 8.537, α 85.5, β 70.5, γ 62.6
Er 0.633 0.427 0.815
Er 0.222 0.793 0.190
As 0.462 0.766 0.508
As 0.848 0.659 0.023
As 0.060 0.914 0.836
As 0.227 0.294 0.124
As 0.651 0.088 0.513
As 0.145 0.423 0.481
O 0.052 0.363 0.333
O 0.894 0.051 0.365
O 0.636 0.857 0.549
O 0.943 0.749 0.830
O 0.339 0.047 0.086
O 0.381 0.424 0.078
O 0.624 0.636 0.011
O 0.164 0.634 0.432
O 0.540 0.543 0.585
O 0.283 0.778 0.904
O 0.466 0.790 0.317
O 0.890 0.778 0.155
O 0.858 0.143 0.921
O 0.596 0.183 0.699
O 0.177 0.940 0.628
O 0.978 0.408 0.665
O 0.424 0.215 0.431
O 0.038 0.398 0.011
Er has 7 or 8 O at 2.22–2.54 Å; As has 4 O at 1.62–1.75 Å.
Volume 13.69 Å³/atom. Energy +28.4 meV/atom.
By those neighbours, the Er polyhedra share faces with one another and form isolated groups; the As polyhedra share corners with one another and form chains. All the bonds between cations and anions together form a three-dimensional network.

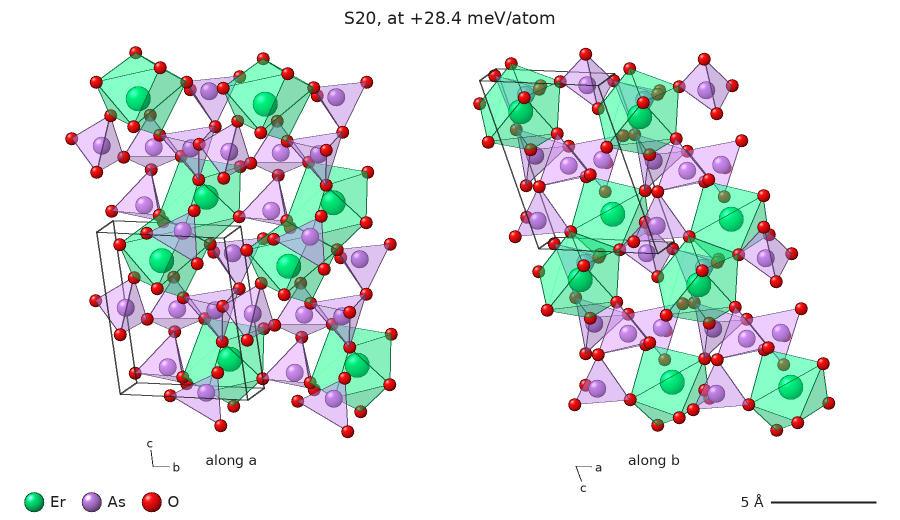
S20, at +28.4 meV/atom, seen along a (left) and along b (right), with its conventional cell outlined. Polyhedra are drawn round Er and As.

S21, with 52 atoms in the cell that was calculated:
P21/c; a 5.876, b 9.885, c 14.011, α 90.0, β 94.4, γ 90.0
Er 4e 0.576 0.189 0.874
As 4e 0.928 0.026 0.131
As 4e 0.078 0.088 0.347
As 4e 0.705 0.311 0.111
O 4e 0.528 0.266 0.022
O 4e 0.614 0.335 0.217
O 4e 0.844 0.033 0.914
O 4e 0.878 0.325 0.892
O 4e 0.671 0.972 0.099
O 4e 0.049 0.495 0.247
O 4e 0.847 0.455 0.076
O 4e 0.061 0.799 0.878
O 4e 0.694 0.668 0.182
Er has 6 O at 2.20–2.25 Å; As has 4 O at 1.63–1.75 Å.
Volume 15.61 Å³/atom. Energy +28.4 meV/atom.

S22, with 52 atoms in the cell that was calculated:
P1; a 8.098, b 8.931, c 12.373, α 70.3, β 77.5, γ 86.0
Er 0.512 0.996 0.976
Er 0.004 0.492 0.017
Er 0.975 0.507 0.538
Er 0.521 0.021 0.478
As 0.295 0.070 0.744
As 0.568 0.615 0.684
As 0.609 0.409 0.936
As 0.374 0.587 0.093
As 0.740 0.956 0.206
As 0.400 0.450 0.363
As 0.774 0.578 0.275
As 0.106 0.096 0.140
As 0.127 0.922 0.414
As 0.898 0.104 0.568
As 0.220 0.422 0.759
As 0.940 0.906 0.820
O 0.766 0.967 0.884
O 0.245 0.036 0.047
O 0.807 0.493 0.174
O 0.582 0.004 0.139
O 0.558 0.592 0.330
O 0.420 0.966 0.828
O 0.198 0.629 0.045
O 0.307 0.507 0.243
O 0.195 0.393 0.899
O 0.510 0.730 0.059
O 0.588 0.804 0.613
O 0.488 0.276 0.378
O 0.470 0.422 0.061
O 0.366 0.572 0.679
O 0.562 0.586 0.832
O 0.800 0.415 0.955
O 0.553 0.259 0.905
O 0.329 0.268 0.722
O 0.254 0.483 0.466
O 0.709 0.497 0.639
O 0.307 0.047 0.616
O 0.051 0.470 0.704
O 0.086 0.041 0.818
O 0.874 0.513 0.383
O 0.705 0.119 0.547
O 0.933 0.928 0.676
O 0.713 0.964 0.339
O 0.970 0.247 0.599
O 0.105 0.276 0.147
O 0.000 0.723 0.873
O 0.033 0.088 0.442
O 0.908 0.073 0.113
O 0.100 0.948 0.274
O 0.329 0.927 0.413
O 0.014 0.764 0.495
O 0.826 0.775 0.200
Er has 6 O at 2.17–2.29 Å; As has 4 O at 1.62–1.75 Å.
Volume 15.82 Å³/atom. Energy +28.6 meV/atom.

S23, with 52 atoms in the cell that was calculated:
P-1; a 8.082, b 8.940, c 12.593, α 103.8, β 99.6, γ 104.8
Er 2i 0.771 0.525 0.765
Er 1d 0.500 0.000 0.000
Er 1b 0.000 0.000 0.500
As 2i 0.294 0.341 0.746
As 2i 0.275 0.727 0.528
As 2i 0.682 0.853 0.662
As 2i 0.795 0.182 0.856
As 2i 0.226 0.681 0.761
As 2i 0.183 0.215 0.955
O 2i 0.795 0.407 0.595
O 2i 0.812 0.620 0.953
O 2i 0.129 0.231 0.639
O 2i 0.031 0.689 0.773
O 2i 0.295 0.257 0.855
O 2i 0.494 0.370 0.727
O 2i 0.684 0.196 0.953
O 2i 0.967 0.102 0.883
O 2i 0.389 0.848 0.823
O 2i 0.877 0.342 0.817
O 2i 0.202 0.883 0.556
O 2i 0.270 0.090 0.000
O 2i 0.656 0.030 0.738
O 2i 0.235 0.614 0.621
O 2i 0.502 0.796 0.549
O 2i 0.855 0.896 0.611
O 2i 0.660 0.716 0.728
O 2i 0.267 0.525 0.810
Er has 6 O at 2.19–2.25 Å; As has 4 O at 1.62–1.74 Å.
Volume 15.94 Å³/atom. Energy +29.1 meV/atom.

S24, with 52 atoms in the cell that was calculated:
P1; a 7.162, b 9.865, c 11.049, α 91.3, β 91.3, γ 90.8
Er 0.619 0.732 0.520
Er 0.173 0.237 0.999
Er 0.828 0.750 0.005
Er 0.363 0.268 0.478
As 0.145 0.733 0.623
As 0.845 0.254 0.390
As 0.349 0.758 0.086
As 0.652 0.243 0.905
As 0.163 0.039 0.698
As 0.153 0.447 0.744
As 0.748 0.984 0.754
As 0.735 0.503 0.752
As 0.371 0.967 0.305
As 0.259 0.503 0.248
As 0.965 0.000 0.230
As 0.831 0.532 0.265
O 0.206 0.117 0.827
O 0.187 0.417 0.886
O 0.606 0.554 0.639
O 0.610 0.889 0.668
O 0.393 0.132 0.314
O 0.389 0.442 0.357
O 0.795 0.570 0.123
O 0.133 0.926 0.325
O 0.396 0.915 0.155
O 0.060 0.569 0.311
O 0.598 0.388 0.826
O 0.621 0.128 0.783
O 0.194 0.869 0.722
O 0.177 0.620 0.739
O 0.801 0.357 0.267
O 0.824 0.092 0.326
O 0.074 0.098 0.137
O 0.196 0.405 0.134
O 0.836 0.927 0.881
O 0.824 0.615 0.848
O 0.271 0.081 0.575
O 0.281 0.371 0.644
O 0.513 0.880 0.388
O 0.713 0.606 0.371
O 0.677 0.264 0.488
O 0.928 0.739 0.577
O 0.869 0.247 0.951
O 0.517 0.739 0.989
O 0.060 0.285 0.433
O 0.307 0.710 0.524
O 0.486 0.221 0.002
O 0.133 0.752 0.037
O 0.827 0.879 0.176
O 0.378 0.648 0.206
O 0.924 0.048 0.663
O 0.922 0.411 0.697
Er has 6 O at 2.17–2.28 Å; As has 4 O at 1.62–1.77 Å.
Volume 15.00 Å³/atom. Energy +29.4 meV/atom.

S25, with 52 atoms in the cell that was calculated:
P-1; a 6.973, b 7.115, c 14.413, α 87.9, β 84.0, γ 78.1
Er 2i 0.138 0.101 0.391
Er 2i 0.419 0.238 0.922
As 2i 0.046 0.337 0.611
As 2i 0.476 0.310 0.671
As 2i 0.609 0.231 0.323
As 2i 0.716 0.217 0.102
As 2i 0.137 0.242 0.153
As 2i 0.944 0.318 0.831
O 2i 0.389 0.844 0.791
O 2i 0.461 0.122 0.389
O 2i 0.318 0.796 0.386
O 2i 0.709 0.640 0.403
O 2i 0.514 0.536 0.692
O 2i 0.048 0.150 0.544
O 2i 0.165 0.785 0.654
O 2i 0.093 0.451 0.402
O 2i 0.222 0.098 0.237
O 2i 0.987 0.777 0.281
O 2i 0.713 0.308 0.857
O 2i 0.711 0.703 0.931
O 2i 0.036 0.864 0.890
O 2i 0.011 0.454 0.203
O 2i 0.645 0.076 0.030
O 2i 0.904 0.765 0.092
O 2i 0.329 0.554 0.922
O 2i 0.390 0.225 0.770
Er has 7 O at 2.21–2.52 Å; As has 4 O at 1.62–1.76 Å.
Volume 13.38 Å³/atom. Energy +30.1 meV/atom.

S26, with 26 atoms in the cell that was calculated:
P1; a 5.818, b 6.977, c 9.526, α 89.8, β 80.9, γ 77.4
Er 0.529 0.109 0.496
Er 0.481 0.402 0.872
As 0.889 0.458 0.101
As 0.103 0.052 0.263
As 0.970 0.995 0.721
As 0.039 0.517 0.662
As 0.750 0.580 0.418
As 0.285 0.936 0.953
O 0.568 0.777 0.492
O 0.658 0.375 0.420
O 0.417 0.740 0.855
O 0.416 0.119 0.964
O 0.950 0.224 0.161
O 0.021 0.539 0.484
O 0.983 0.748 0.732
O 0.103 0.503 0.981
O 0.624 0.479 0.058
O 0.693 0.093 0.701
O 0.186 0.054 0.612
O 0.317 0.403 0.668
O 0.200 0.871 0.127
O 0.328 0.123 0.313
O 0.870 0.616 0.244
O 0.829 0.417 0.742
O 0.008 0.035 0.895
O 0.907 0.977 0.380
Er has 6 or 7 O at 2.19–2.59 Å (uncounted ones from 2.66); As has 4 O at 1.62–1.78 Å.
Volume 14.33 Å³/atom. Energy +30.1 meV/atom.

S27, with 52 atoms in the cell that was calculated:
P1; a 7.100, b 9.957, c 10.384, α 90.8, β 98.6, γ 102.2
Er 0.638 0.681 0.947
Er 0.376 0.323 0.064
Er 0.616 0.182 0.444
Er 0.356 0.817 0.554
As 0.242 0.489 0.754
As 0.785 0.467 0.685
As 0.173 0.788 0.000
As 0.838 0.207 0.002
As 0.208 0.537 0.305
As 0.746 0.496 0.250
As 0.249 0.987 0.251
As 0.794 0.965 0.191
As 0.179 0.296 0.506
As 0.826 0.705 0.493
As 0.216 0.034 0.811
As 0.763 0.011 0.746
O 0.742 0.150 0.841
O 0.334 0.732 0.932
O 0.295 0.867 0.147
O 0.665 0.252 0.066
O 0.322 0.509 0.186
O 0.967 0.451 0.256
O 0.868 0.549 0.551
O 0.378 0.479 0.896
O 0.941 0.264 0.479
O 0.651 0.516 0.099
O 0.695 0.569 0.771
O 0.001 0.449 0.779
O 0.052 0.308 0.010
O 0.605 0.368 0.312
O 0.664 0.819 0.124
O 0.326 0.177 0.891
O 0.291 0.628 0.674
O 0.963 0.691 0.019
O 0.791 0.655 0.328
O 0.280 0.446 0.437
O 0.260 0.344 0.668
O 0.619 0.734 0.522
O 0.336 0.958 0.723
O 0.002 0.058 0.717
O 0.886 0.055 0.065
O 0.385 0.967 0.390
O 0.107 0.925 0.919
O 0.641 0.017 0.598
O 0.711 0.060 0.286
O 0.011 0.933 0.274
O 0.027 0.820 0.536
O 0.703 0.864 0.814
O 0.653 0.318 0.627
O 0.218 0.690 0.366
O 0.303 0.142 0.196
O 0.297 0.180 0.472
Er has 7 O at 2.23–2.51 Å; As has 4 O at 1.62–1.75 Å.
Volume 13.63 Å³/atom. Energy +30.1 meV/atom.

S28, with 26 atoms in the cell that was calculated:
P-1; a 5.246, b 8.718, c 9.387, α 65.8, β 83.6, γ 77.8
Er 2i 0.986 0.905 0.836
As 2i 0.363 0.337 0.246
As 2i 0.533 0.276 0.881
As 2i 0.567 0.812 0.387
O 2i 0.384 0.765 0.819
O 2i 0.227 0.893 0.051
O 2i 0.496 0.330 0.685
O 2i 0.338 0.554 0.131
O 2i 0.854 0.862 0.328
O 2i 0.072 0.297 0.249
O 2i 0.246 0.262 0.966
O 2i 0.315 0.969 0.352
O 2i 0.564 0.667 0.578
Er has 7 O at 2.21–2.46 Å; As has 4 O at 1.63–1.74 Å.
Volume 14.71 Å³/atom. Energy +30.8 meV/atom.

S29, with 52 atoms in the cell that was calculated:
Pc; a 10.146, b 7.171, c 11.292, α 90.0, β 90.7, γ 90.0
Er 2a 0.505 0.416 0.275
Er 2a 0.997 0.935 0.733
As 2a 0.495 0.935 0.372
As 2a 0.005 0.583 0.144
As 2a 0.209 0.929 0.486
As 2a 0.781 0.927 0.462
As 2a 0.273 0.506 0.510
As 2a 0.735 0.506 0.519
O 2a 0.177 0.957 0.626
O 2a 0.858 0.977 0.585
O 2a 0.644 0.381 0.429
O 2a 0.340 0.387 0.404
O 2a 0.374 0.025 0.975
O 2a 0.614 0.049 0.984
O 2a 0.881 0.383 0.538
O 2a 0.140 0.374 0.554
O 2a 0.122 0.953 0.890
O 2a 0.819 0.963 0.841
O 2a 0.363 0.571 0.624
O 2a 0.675 0.570 0.646
O 2a 0.003 0.368 0.191
O 2a 0.491 0.722 0.321
O 2a 0.000 0.752 0.240
O 2a 0.502 0.105 0.276
O 2a 0.194 0.304 0.945
O 2a 0.795 0.310 0.935
Er has 6 O at 2.18–2.27 Å; As has 4 O at 1.62–1.74 Å.
Volume 15.80 Å³/atom. Energy +30.8 meV/atom.

S30, with 26 atoms in the cell that was calculated:
C2221; a 8.686, b 11.258, c 7.306, α 90.0, β 90.0, γ 90.0
Er 4a 0.114 0.000 0.000
As 4a 0.252 0.000 0.500
As 8c 0.473 0.179 0.961
O 4b 0.500 0.112 0.750
O 8c 0.629 0.114 0.071
O 8c 0.312 0.873 0.957
O 8c 0.500 0.679 0.044
O 8c 0.856 0.974 0.182
Er has 8 O at 2.26–2.63 Å; As has 4 O at 1.62–1.74 Å.
Volume 13.74 Å³/atom. Energy +31.1 meV/atom.

S31, with 52 atoms in the cell that was calculated:
P1; a 8.096, b 8.946, c 12.361, α 70.6, β 77.4, γ 85.6
Er 0.527 0.005 0.969
Er 0.989 0.493 0.022
Er 0.991 0.509 0.535
Er 0.514 0.019 0.480
As 0.290 0.070 0.745
As 0.560 0.604 0.686
As 0.603 0.411 0.937
As 0.367 0.596 0.089
As 0.744 0.955 0.207
As 0.409 0.446 0.361
As 0.777 0.574 0.281
As 0.111 0.097 0.134
As 0.129 0.925 0.409
As 0.900 0.099 0.570
As 0.214 0.424 0.763
As 0.934 0.894 0.823
O 0.796 0.011 0.872
O 0.254 0.040 0.040
O 0.797 0.490 0.180
O 0.588 0.000 0.137
O 0.564 0.584 0.342
O 0.456 0.019 0.804
O 0.183 0.631 0.052
O 0.316 0.526 0.241
O 0.199 0.438 0.893
O 0.503 0.741 0.044
O 0.495 0.783 0.625
O 0.495 0.273 0.365
O 0.465 0.430 0.061
O 0.420 0.464 0.687
O 0.560 0.586 0.831
O 0.795 0.397 0.961
O 0.540 0.265 0.905
O 0.186 0.229 0.778
O 0.262 0.467 0.468
O 0.739 0.541 0.628
O 0.311 0.093 0.606
O 0.080 0.528 0.686
O 0.139 0.928 0.828
O 0.887 0.506 0.383
O 0.709 0.092 0.550
O 0.943 0.924 0.675
O 0.714 0.969 0.338
O 0.953 0.248 0.603
O 0.102 0.276 0.141
O 0.909 0.705 0.892
O 0.041 0.091 0.444
O 0.913 0.065 0.111
O 0.106 0.954 0.268
O 0.330 0.926 0.409
O 0.013 0.770 0.483
O 0.828 0.771 0.206
Er has 6 O at 2.16–2.28 Å; As has 4 O at 1.62–1.75 Å.
Volume 15.85 Å³/atom. Energy +31.4 meV/atom.

S32, with 52 atoms in the cell that was calculated:
Pmc21; a 10.216, b 7.169, c 11.366, α 90.0, β 90.0, γ 90.0
Er 2b 0.500 0.919 0.224
Er 2a 0.000 0.439 0.769
As 2b 0.500 0.437 0.128
As 2a 0.000 0.080 0.358
As 4c 0.785 0.431 0.026
As 4c 0.732 0.007 0.984
O 4c 0.839 0.474 0.895
O 4c 0.350 0.888 0.082
O 4c 0.618 0.539 0.520
O 4c 0.128 0.880 0.955
O 4c 0.846 0.454 0.636
O 4c 0.658 0.070 0.862
O 2a 0.000 0.863 0.313
O 2b 0.500 0.224 0.181
O 2a 0.000 0.247 0.261
O 2b 0.500 0.608 0.222
O 4c 0.801 0.805 0.558
Er has 6 O at 2.19–2.25 Å; As has 4 O at 1.62–1.74 Å.
Volume 16.01 Å³/atom. Energy +31.4 meV/atom.

S33, with 52 atoms in the cell that was calculated:
P1; a 8.115, b 8.894, c 12.560, α 104.5, β 98.7, γ 104.3
Er 0.989 0.002 0.507
Er 0.721 0.476 0.732
Er 0.502 0.002 0.009
Er 0.266 0.529 0.253
As 0.293 0.170 0.340
As 0.288 0.761 0.557
As 0.201 0.664 0.766
As 0.809 0.340 0.250
As 0.688 0.821 0.637
As 0.679 0.212 0.450
As 0.813 0.152 0.842
As 0.772 0.721 0.026
As 0.736 0.680 0.264
As 0.270 0.325 0.747
As 0.175 0.837 0.145
As 0.208 0.246 0.981
O 0.751 0.082 0.498
O 0.172 0.887 0.580
O 0.850 0.319 0.806
O 0.831 0.000 0.731
O 0.984 0.157 0.944
O 0.191 0.150 0.440
O 0.000 0.357 0.219
O 0.817 0.265 0.364
O 0.144 0.716 0.223
O 0.086 0.228 0.654
O 0.267 0.647 0.430
O 0.668 0.374 0.542
O 0.791 0.530 0.314
O 0.784 0.792 0.532
O 0.247 0.624 0.633
O 0.990 0.629 0.750
O 0.888 0.853 0.327
O 0.995 0.783 0.034
O 0.288 0.115 0.025
O 0.701 0.880 0.058
O 0.356 0.345 0.317
O 0.167 0.028 0.215
O 0.477 0.102 0.359
O 0.638 0.094 0.887
O 0.451 0.324 0.706
O 0.277 0.243 0.858
O 0.636 0.682 0.699
O 0.636 0.229 0.151
O 0.687 0.584 0.904
O 0.252 0.429 0.067
O 0.270 0.520 0.816
O 0.348 0.846 0.092
O 0.750 0.613 0.124
O 0.535 0.672 0.269
O 0.330 0.840 0.846
O 0.502 0.883 0.611
Er has 6 O at 2.19–2.30 Å; As has 4 O at 1.62–1.75 Å.
Volume 15.92 Å³/atom. Energy +31.6 meV/atom.

S34, with 26 atoms in the cell that was calculated:
P1; a 6.890, b 7.277, c 8.619, α 75.6, β 67.4, γ 61.8
Er 0.032 0.406 0.163
Er 0.939 0.777 0.804
As 0.774 0.767 0.473
As 0.536 0.532 0.075
As 0.048 0.921 0.132
As 0.510 0.326 0.826
As 0.261 0.054 0.493
As 0.425 0.426 0.486
O 0.606 0.347 0.604
O 0.106 0.000 0.681
O 0.521 0.837 0.429
O 0.389 0.383 0.149
O 0.639 0.082 0.892
O 0.223 0.433 0.875
O 0.773 0.578 0.013
O 0.188 0.636 0.548
O 0.936 0.534 0.406
O 0.989 0.771 0.057
O 0.708 0.821 0.664
O 0.335 0.789 0.120
O 0.002 0.161 0.057
O 0.157 0.127 0.337
O 0.881 0.943 0.343
O 0.607 0.450 0.294
O 0.371 0.210 0.523
O 0.590 0.501 0.856
Er has 7 or 8 O at 2.21–2.59 Å; As has 4 or 5 O at 1.63–2.00 Å.
Volume 13.48 Å³/atom. Energy +31.6 meV/atom.

S35, with 52 atoms in the cell that was calculated:
P1; a 7.074, b 7.260, c 14.118, α 88.0, β 76.3, γ 87.7
Er 0.957 0.242 0.433
Er 0.073 0.749 0.554
Er 0.454 0.255 0.934
Er 0.560 0.767 0.050
As 0.143 0.227 0.624
As 0.554 0.286 0.669
As 0.503 0.238 0.344
As 0.513 0.712 0.645
As 0.463 0.804 0.322
As 0.867 0.750 0.374
As 0.634 0.262 0.119
As 0.045 0.289 0.168
As 0.975 0.289 0.847
As 0.005 0.715 0.145
As 0.948 0.728 0.822
As 0.363 0.764 0.872
O 0.436 0.836 0.752
O 0.287 0.274 0.412
O 0.503 0.335 0.231
O 0.750 0.714 0.617
O 0.254 0.810 0.400
O 0.475 0.728 0.214
O 0.432 0.498 0.693
O 0.076 0.072 0.556
O 0.636 0.685 0.372
O 0.873 0.930 0.441
O 0.742 0.296 0.577
O 0.380 0.167 0.629
O 0.390 0.778 0.565
O 0.964 0.567 0.419
O 0.083 0.199 0.270
O 0.048 0.803 0.713
O 0.116 0.441 0.589
O 0.690 0.305 0.381
O 0.973 0.823 0.256
O 0.788 0.198 0.921
O 0.009 0.174 0.739
O 0.234 0.714 0.091
O 0.900 0.501 0.808
O 0.755 0.819 0.894
O 0.927 0.501 0.194
O 0.535 0.086 0.079
O 0.120 0.719 0.892
O 0.388 0.942 0.938
O 0.220 0.306 0.071
O 0.854 0.178 0.137
O 0.849 0.796 0.085
O 0.466 0.575 0.907
O 0.581 0.205 0.774
O 0.570 0.016 0.307
O 0.628 0.450 0.051
O 0.185 0.297 0.875
Er has 7 or 8 O at 2.21–2.66 Å (uncounted ones from 2.71); As has 4 O at 1.62–1.75 Å.
Volume 13.53 Å³/atom. Energy +31.6 meV/atom.

The lowest state's formation energy from the elements is -1.926 eV per atom. It lies at +32.1 meV/atom against the lowest mixture of the competing phases that were tried. At 0 K in this potential, ErAs3O9 is unstable against decomposition into As2O5 and ErAsO4. In this potential, at 100, 200, 300, 450, 600, 750 and 900 K ErAs3O9 is unstable, and would split into As2O5 and ErAsO4.
